# Inelastic neutron scattering: LiSn2Pd2Cl9, polymorph S3

The nominal charges in LiSn2Pd2Cl9 are Li +1, Sn +2, Pd +2 and Cl -1.

The phonons here are calculated in the learned interatomic potential that was used for the structure search.

A neutron that creates a phonon loses that phonon's energy, so the scattering at each momentum transfer Q maps the spectrum. For one mode of angular frequency ω and eigenvector e, the strength is |Σ b·exp(−Q·U·Q/2)·(Q·e)/√m|²·(n + 1)·ħ/(2ω). Σ runs over the primitive cell's N atoms, b is the natural element's coherent scattering length in pymatgen's table, U the atom's mean square displacement, m its mass and n the mode's occupation. The dynamical matrix is taken at Q with the atoms' positions in its phases, so e already holds the phase factor through which the atoms interfere. S(Q, E) is the sum of the strengths in an energy bin, averaged over the directions of Q, and divided by N and by the bin's width. Modes under 0.1 THz are left out.

## Polymorph S3

The phonons are the learned potential's, from a supercell of 1512 atoms. In each of 40 shells of Q, 0.25 1/Å thick, 100 vectors were drawn at random. The table gives S(Q, E) in thousandths of fm² per meV and atom, averaged over ranges of Q in 1/Å. Empty rows are skipped. Below the optical modes the scattering comes from few of the vectors, and is the least sure. Warming fills the low modes, but its thermal factor also weakens every one-phonon line, so the warm spectrum can lie under the cold one at high energies.

| Energy (meV) | 20 K, Q 0 to 2 | 20 K, Q 2 to 4 | 20 K, Q 4 to 6 | 20 K, Q 6 to 8 | 20 K, Q 8 to 10 | 300 K, Q 2 to 10 |
| --- | --- | --- | --- | --- | --- | --- |
| 0.0 to 1.2 | 7.3 | 67.1 | 180.9 | 383.0 | 867.0 | 858.6 |
| 1.2 to 2.5 | 18.5 | 215.7 | 493.7 | 940.7 | 1430.2 | 1556.1 |
| 2.5 to 3.7 | 32.5 | 318.7 | 715.3 | 1191.7 | 1684.4 | 1482.6 |
| 3.7 to 4.9 | 21.6 | 203.2 | 479.5 | 811.2 | 1136.5 | 825.5 |
| 4.9 to 6.1 | 20.4 | 179.3 | 412.7 | 675.4 | 933.8 | 564.8 |
| 6.1 to 7.4 | 15.6 | 126.8 | 313.1 | 490.6 | 703.1 | 360.1 |
| 7.4 to 8.6 | 18.4 | 141.6 | 341.1 | 588.6 | 768.7 | 377.3 |
| 8.6 to 9.8 | 17.7 | 138.9 | 333.7 | 569.3 | 775.2 | 338.3 |
| 9.8 to 11.1 | 14.0 | 103.3 | 259.8 | 445.5 | 618.3 | 239.6 |
| 11.1 to 12.3 | 11.3 | 88.7 | 213.2 | 357.5 | 512.5 | 179.6 |
| 12.3 to 13.5 | 10.9 | 81.3 | 202.8 | 340.6 | 493.9 | 158.0 |
| 13.5 to 14.8 | 13.8 | 98.8 | 236.1 | 401.8 | 536.8 | 167.5 |
| 14.8 to 16.0 | 14.3 | 95.7 | 249.3 | 412.5 | 563.2 | 153.2 |
| 16.0 to 17.2 | 8.8 | 61.0 | 139.8 | 255.5 | 341.1 | 97.1 |
| 17.2 to 18.4 | 8.5 | 55.7 | 135.6 | 235.5 | 317.7 | 86.6 |
| 18.4 to 19.7 | 5.5 | 36.6 | 92.6 | 159.2 | 230.6 | 58.8 |
| 19.7 to 20.9 | 2.3 | 11.8 | 30.1 | 49.6 | 73.0 | 19.9 |
| 20.9 to 22.1 | 4.6 | 26.1 | 65.6 | 115.3 | 166.0 | 41.5 |
| 22.1 to 23.4 | 4.9 | 34.8 | 85.4 | 157.6 | 210.3 | 53.5 |
| 23.4 to 24.6 | 1.2 | 8.2 | 19.8 | 34.3 | 46.5 | 12.3 |
| 24.6 to 25.8 | 6.1 | 43.9 | 103.9 | 188.4 | 269.2 | 70.0 |
| 25.8 to 27.0 | 1.5 | 8.8 | 22.1 | 37.7 | 57.2 | 15.0 |
| 27.0 to 28.3 | 0.8 | 6.0 | 13.6 | 21.7 | 28.0 | 6.6 |
| 28.3 to 29.5 | 2.8 | 19.8 | 44.9 | 81.8 | 115.5 | 25.7 |
| 29.5 to 30.7 | 1.4 | 8.1 | 21.0 | 35.4 | 52.6 | 11.9 |
| 30.7 to 32.0 | 1.1 | 8.1 | 21.0 | 33.5 | 45.7 | 12.0 |
| 32.0 to 33.2 | 0.9 | 6.2 | 15.4 | 28.6 | 37.9 | 9.5 |
| 33.2 to 34.4 | 1.1 | 8.7 | 19.7 | 32.6 | 49.3 | 10.3 |
| 34.4 to 35.7 | 4.7 | 35.4 | 84.4 | 152.0 | 212.0 | 42.9 |
| 35.7 to 36.9 | 4.1 | 26.5 | 65.0 | 112.5 | 159.2 | 30.8 |
| 36.9 to 38.1 | 0.5 | 4.1 | 8.9 | 15.4 | 20.5 | 4.2 |
| 38.1 to 39.3 | 1.2 | 7.1 | 18.8 | 32.9 | 44.5 | 10.1 |
| 39.3 to 40.6 | 3.9 | 19.5 | 55.3 | 88.4 | 127.3 | 22.8 |
| 40.6 to 41.8 | 6.1 | 25.1 | 77.0 | 121.8 | 177.6 | 31.5 |
| 41.8 to 43.0 | 2.1 | 9.5 | 25.0 | 45.3 | 62.8 | 10.6 |
| 43.0 to 44.3 | 1.7 | 9.7 | 26.0 | 48.9 | 65.8 | 11.0 |
| 44.3 to 45.5 | 3.3 | 17.4 | 46.4 | 81.9 | 108.2 | 20.5 |
| 45.5 to 46.7 | 4.6 | 22.0 | 62.2 | 101.0 | 136.1 | 21.8 |
| 46.7 to 47.9 | 0.6 | 2.8 | 6.8 | 13.7 | 15.5 | 2.5 |

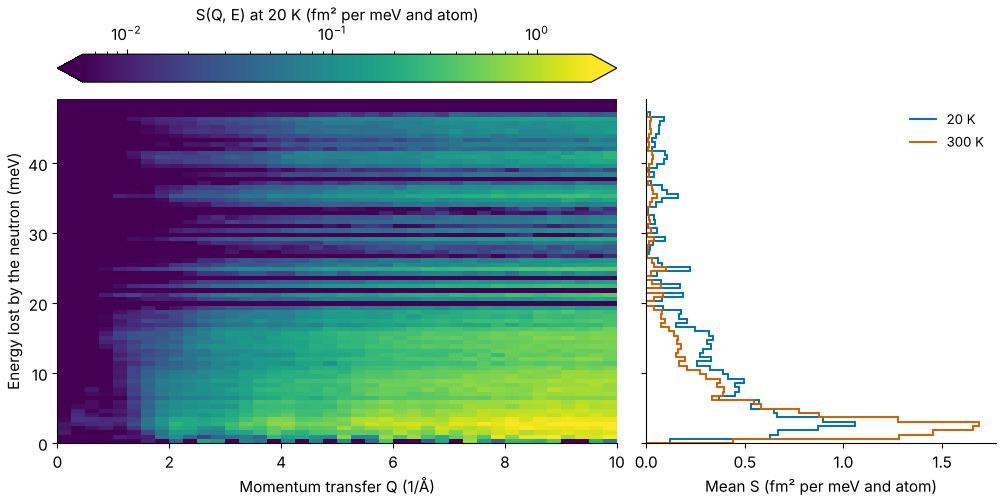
The coherent one-phonon scattering by a powder of S3 at 20 K (left, on a logarithmic scale), and its mean over Q from 2 to 10 1/Å at two temperatures (right). The speckle comes from sampling 100 vectors in each shell of Q.

These are the peaks of the mean spectrum at 20 K. A peak is a bin, 0.61 meV wide, that stands over three combined standard errors above the dip between it and any higher one. The search starts after the first bin that lies wholly above 0.1 THz, and at most the ten highest are listed.

| Energy (meV) | THz | S (fm² per meV and atom) | Standard error of S over ten batches of directions |
| --- | --- | --- | --- |
| 2.8 | 0.67 | 1.0580 | ±0.0239 |
| 5.8 | 1.41 | 0.5694 | ±0.0080 |
| 8.9 | 2.16 | 0.4936 | ±0.0074 |
| 12.0 | 2.90 | 0.3290 | ±0.0061 |
| 13.8 | 3.34 | 0.3294 | ±0.0056 |
| 15.1 | 3.64 | 0.3398 | ±0.0056 |
| 17.5 | 4.24 | 0.2058 | ±0.0037 |
| 21.2 | 5.13 | 0.1865 | ±0.0039 |
| 22.4 | 5.43 | 0.1709 | ±0.0039 |
| 24.9 | 6.02 | 0.2228 | ±0.0033 |

## Limits

As a test, six supercells were drawn from the harmonic phonons' own distribution of displacements, with zero-point motion. This is the rms force that the harmonic constants miss in them, as a share of the whole, at the first of 100, 300 and 600 K where it passes 40%. The test's supercell is smaller than the phonons', and has harmonic constants of its own. A large share need not shift an element's mean frequency much.

| T (K) | All atoms of S3 | Li | Cl | Pd | Sn |
| --- | --- | --- | --- | --- | --- |
| 100 | 20% | 41% | 22% | 14% | 18% |
| 600 | 48% | 76% | 52% | 31% | 44% |

The bars cover the sampling alone. Incoherent scattering, absorption, scattering by several phonons and the modes' widths are left out, as is which Q and E an instrument can reach. In S3 48% of the rms force at 600 K isn't harmonic, so its values at that temperature and above are rough. For Li in S3 41% of the rms force isn't harmonic at 100 K, so that element's motion is rough from there. No separate long-range electric term is added to the phonons, so the splitting of longitudinal from transverse optical modes is missing at Γ and rough near it.
